# Inelastic neutron scattering: NaB4SbF16, polymorph S59

The nominal charges in NaB4SbF16 are Na +1, B +3, Sb +3 and F -1.

The phonons here are calculated in the learned interatomic potential that was used for the structure search.

A neutron that creates a phonon loses that phonon's energy, so the scattering at each momentum transfer Q maps the spectrum. For one mode of angular frequency ω and eigenvector e, the strength is |Σ b·exp(−Q·U·Q/2)·(Q·e)/√m|²·(n + 1)·ħ/(2ω). Σ runs over the primitive cell's N atoms, b is the natural element's coherent scattering length in pymatgen's table, U the atom's mean square displacement, m its mass and n the mode's occupation. The dynamical matrix is taken at Q with the atoms' positions in its phases, so e already holds the phase factor through which the atoms interfere. S(Q, E) is the sum of the strengths in an energy bin, averaged over the directions of Q, and divided by N and by the bin's width. Modes under 0.1 THz are left out.

## Polymorph S59

The phonons are the learned potential's, from a supercell of 3168 atoms. In each of 40 shells of Q, 0.25 1/Å thick, 100 vectors were drawn at random. The table gives S(Q, E) in thousandths of fm² per meV and atom, averaged over ranges of Q in 1/Å. Empty rows are skipped. Below the optical modes the scattering comes from few of the vectors, and is the least sure. Warming fills the low modes, but its thermal factor also weakens every one-phonon line, so the warm spectrum can lie under the cold one at high energies.

| Energy (meV) | 20 K, Q 0 to 2 | 20 K, Q 2 to 4 | 20 K, Q 4 to 6 | 20 K, Q 6 to 8 | 20 K, Q 8 to 10 | 300 K, Q 2 to 10 |
| --- | --- | --- | --- | --- | --- | --- |
| 0.0 to 2.6 | 9.3 | 85.4 | 248.7 | 326.1 | 434.8 | 458.8 |
| 2.6 to 5.2 | 12.7 | 110.2 | 273.6 | 446.3 | 565.9 | 359.8 |
| 5.2 to 7.8 | 13.3 | 103.2 | 260.8 | 408.8 | 527.4 | 222.3 |
| 7.8 to 10.4 | 12.6 | 95.0 | 219.9 | 348.2 | 463.5 | 147.4 |
| 10.4 to 12.9 | 12.1 | 72.7 | 176.4 | 272.7 | 371.2 | 103.3 |
| 12.9 to 15.5 | 5.9 | 34.1 | 83.2 | 131.4 | 176.6 | 49.0 |
| 15.5 to 18.1 | 4.5 | 27.7 | 64.0 | 103.1 | 134.0 | 30.2 |
| 18.1 to 20.7 | 2.1 | 12.0 | 30.0 | 47.8 | 62.6 | 14.5 |
| 20.7 to 23.3 | 1.9 | 10.7 | 23.7 | 40.7 | 55.7 | 11.8 |
| 23.3 to 25.9 | 0.9 | 5.5 | 13.3 | 21.4 | 27.8 | 6.6 |
| 25.9 to 28.5 | 2.4 | 11.1 | 28.8 | 47.7 | 61.6 | 11.9 |
| 28.5 to 31.1 | 1.3 | 7.4 | 17.8 | 29.1 | 38.5 | 7.2 |
| 31.1 to 33.7 | 0.3 | 1.3 | 3.0 | 5.1 | 6.5 | 1.2 |
| 41.4 to 44.0 | 2.7 | 14.8 | 41.0 | 62.0 | 74.1 | 8.8 |
| 44.0 to 46.6 | 1.6 | 7.1 | 19.3 | 29.6 | 36.6 | 4.7 |
| 57.0 to 59.6 | 0.4 | 1.8 | 8.8 | 11.5 | 13.5 | 1.6 |
| 59.6 to 62.1 | 1.0 | 4.4 | 16.6 | 24.2 | 29.0 | 4.0 |
| 62.1 to 64.7 | 2.1 | 10.0 | 46.3 | 61.1 | 82.1 | 10.9 |
| 64.7 to 67.3 | 0.6 | 2.8 | 11.6 | 15.7 | 21.8 | 2.6 |
| 67.3 to 69.9 | 0.4 | 2.2 | 7.2 | 10.4 | 14.0 | 2.1 |
| 69.9 to 72.5 | 0.0 | 0.0 | 0.0 | 0.0 | 0.0 | 0.0 |
| 75.1 to 77.7 | 0.1 | 2.2 | 6.8 | 10.3 | 15.1 | 1.8 |
| 77.7 to 80.3 | 0.3 | 2.4 | 6.8 | 10.7 | 16.5 | 2.3 |
| 80.3 to 82.9 | 0.3 | 1.6 | 6.5 | 9.1 | 13.0 | 2.4 |
| 82.9 to 85.4 | 0.3 | 1.7 | 5.5 | 9.5 | 11.5 | 2.3 |
| 85.4 to 88.0 | 0.2 | 0.9 | 2.7 | 4.6 | 5.4 | 1.1 |
| 88.0 to 90.6 | 0.0 | 0.1 | 0.5 | 0.8 | 0.7 | 0.2 |
| 93.2 to 95.8 | 0.1 | 0.2 | 0.9 | 1.4 | 1.8 | 0.2 |
| 95.8 to 98.4 | 0.5 | 1.1 | 4.3 | 6.7 | 7.1 | 0.9 |
| 108.7 to 111.3 | 1.2 | 4.2 | 12.3 | 19.5 | 24.9 | 3.8 |
| 111.3 to 113.9 | 0.1 | 0.8 | 1.9 | 3.5 | 4.5 | 0.8 |
| 113.9 to 116.5 | 0.0 | 0.0 | 0.0 | 0.0 | 0.0 | 0.0 |
| 116.5 to 119.1 | 0.1 | 1.1 | 1.6 | 3.7 | 4.7 | 0.7 |
| 119.1 to 121.7 | 0.1 | 1.2 | 1.6 | 4.4 | 4.7 | 0.8 |
| 121.7 to 124.3 | 0.1 | 0.7 | 1.2 | 2.5 | 3.4 | 0.5 |
| 129.5 to 132.1 | 0.0 | 0.2 | 0.2 | 0.5 | 0.5 | 0.1 |
| 132.1 to 134.6 | 0.2 | 2.5 | 3.7 | 8.1 | 10.1 | 1.3 |
| 134.6 to 137.2 | 0.0 | 0.0 | 0.0 | 0.0 | 0.0 | 0.0 |
| 145.0 to 147.6 | 0.2 | 2.6 | 3.4 | 7.8 | 10.7 | 1.6 |
| 147.6 to 150.2 | 0.1 | 1.6 | 2.3 | 4.9 | 7.4 | 1.4 |
| 150.2 to 152.8 | 0.3 | 3.7 | 4.7 | 11.2 | 15.6 | 2.9 |
| 152.8 to 155.4 | 0.2 | 2.5 | 3.2 | 7.6 | 10.5 | 2.0 |
| 155.4 to 157.9 | 0.2 | 2.3 | 3.1 | 7.1 | 9.7 | 1.8 |
| 157.9 to 160.5 | 0.0 | 0.2 | 0.2 | 0.2 | 0.5 | 0.1 |
| 176.1 to 178.7 | 0.0 | 0.0 | 0.0 | 0.0 | 0.1 | 0.0 |
| 178.7 to 181.2 | 0.2 | 2.2 | 2.8 | 5.9 | 8.5 | 1.0 |
| 181.2 to 183.8 | 0.1 | 1.7 | 2.2 | 4.3 | 6.6 | 0.8 |
| 183.8 to 186.4 | 0.0 | 0.4 | 0.5 | 1.0 | 1.5 | 0.2 |

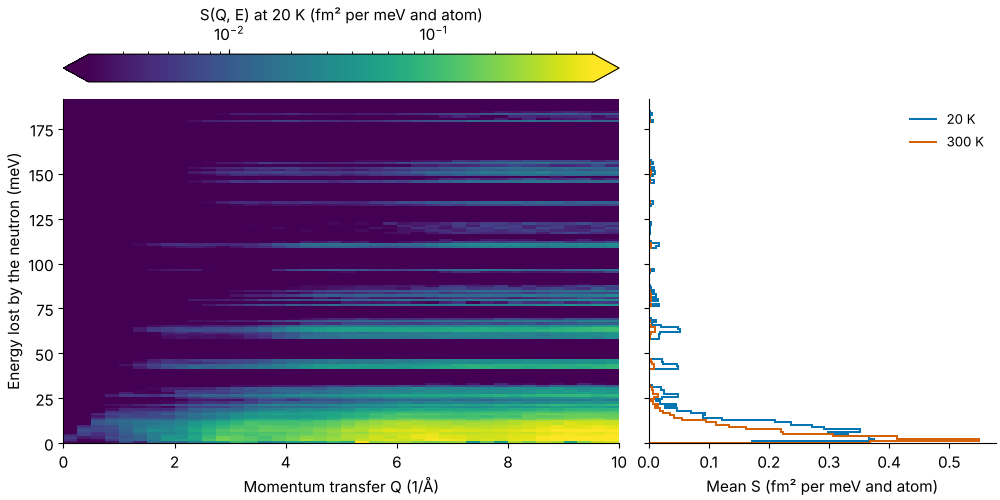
The coherent one-phonon scattering by a powder of S59 at 20 K (left, on a logarithmic scale), and its mean over Q from 2 to 10 1/Å at two temperatures (right). The speckle comes from sampling 100 vectors in each shell of Q.

These are the peaks of the mean spectrum at 20 K. A peak is a bin, 1.29 meV wide, that stands over three combined standard errors above the dip between it and any higher one. The search starts after the first bin that lies wholly above 0.1 THz, and at most the ten highest are listed. The spectrum is highest at 1.9 meV, with S = 0.3756 ±0.0136, but that bin doesn't pass this test, so the table omits it.

| Energy (meV) | THz | S (fm² per meV and atom) | Standard error of S over ten batches of directions |
| --- | --- | --- | --- |
| 7.1 | 1.72 | 0.3517 | ±0.0030 |
| 21.4 | 5.17 | 0.0458 | ±0.0006 |
| 26.5 | 6.42 | 0.0490 | ±0.0006 |
| 42.1 | 10.17 | 0.0491 | ±0.0005 |
| 62.8 | 15.18 | 0.0515 | ±0.0003 |
| 68.0 | 16.43 | 0.0126 | ±0.0003 |
| 77.0 | 18.63 | 0.0172 | ±0.0003 |
| 79.6 | 19.25 | 0.0155 | ±0.0004 |
| 82.2 | 19.88 | 0.0118 | ±0.0002 |
| 110.7 | 26.76 | 0.0178 | ±0.0002 |

## Limits

As a test, six supercells were drawn from the harmonic phonons' own distribution of displacements, with zero-point motion. This is the rms force that the harmonic constants miss in them, as a share of the whole, at the first of 100, 300 and 600 K where it passes 40%. The test's supercell is smaller than the phonons', and has harmonic constants of its own. A large share need not shift an element's mean frequency much.

| T (K) | All atoms of S59 | B | F | Na | Sb |
| --- | --- | --- | --- | --- | --- |
| 100 | 34% | 26% | 41% | 36% | 30% |
| 300 | 68% | 40% | 77% | 56% | 58% |

The bars cover the sampling alone. Incoherent scattering, absorption, scattering by several phonons and the modes' widths are left out, as is which Q and E an instrument can reach. With the force constants interpolated between the supercell's own wave vectors, S59 has imaginary modes down to 0.52i THz, which are left out of any sum that meets them. At q = (1/2, 0, 0) in the conventional cell's reciprocal axes, interpolation gives 0.52i THz, and a supercell that holds that wave vector gives 0.51i THz. So the structure may distort when cold, and values that hang on the lowest modes are unsure. In S59 68% of the rms force at 300 K isn't harmonic, so its values at that temperature and above are rough. For F in S59 41% of the rms force isn't harmonic at 100 K, so that element's motion is rough from there. No separate long-range electric term is added to the phonons, so the splitting of longitudinal from transverse optical modes is missing at Γ and rough near it. Neutrons are strongly absorbed by natural B, and that absorption is left out.
